# Thermoelectric transport: EuAs3W3O18, polymorph S1

The bands are VASP's, in r²SCAN, with a Hubbard U where the polymorph has one.

The nominal charges in EuAs3W3O18 are Eu +3, As +5, W +6 and O -2.

## Thermoelectric transport in EuAs3W3O18 (S1)

The values are those of state S1, which stands for the polymorph. The bands, and any rates of scattering, are those of the calculation of the carriers.

### From the bands alone

The Seebeck coefficient S is the mean entropy that a carrier takes with it, over its charge. It depends on how the time between collisions changes with energy, and not on its size, so with few carriers, all of one kind, the bands nearly settle it. Rigid bands are filled to each doping. Two simple models show how much it hangs on the scattering: one time for all carriers, and a rate in proportion to the density of states, as sound waves give. σ/τ is the conductivity for each second of that one time. A mean S is tr(σS)/tr σ, in which each direction counts by its conductivity, so off-diagonal terms can put it outside the three entries shown. The second model's rate can turn the sign of S, which is that model's doing and no prediction. Where heat excites about as many carriers as the doping gives, electrons and holes cancel in S, which then hangs on the gap and on the ratio of their times.

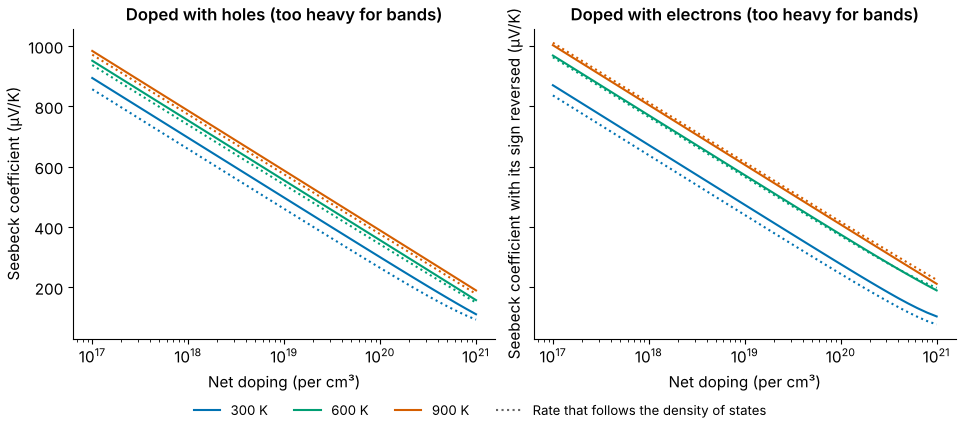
The Seebeck coefficient of EuAs3W3O18 (S1) from its bands alone, for grains side by side. Solid lines give every carrier the same time between collisions, and dotted ones a rate of scattering in proportion to the density of states. Where the carriers are too heavy for bands, the values are only formal.

With holes, which are too heavy for band transport, so that these are formal values, BoltzTraP2's sums give the following, with S in μV/K:

| T (K) | Net doping per cm³ | Fermi level into the band (eV) | S xx | S yy | S zz | Mean S | Mean S in the second model | σ/τ (S/(m s)) |
| --- | --- | --- | --- | --- | --- | --- | --- | --- |
| 300 | 10¹⁷ | −0.224 | +879 | +897 | +906 | +894 | +857 | 2.94×10¹⁴ |
| 300 | 3×10¹⁷ | −0.195 | +784 | +802 | +811 | +799 | +762 | 8.81×10¹⁴ |
| 300 | 10¹⁸ | −0.164 | +680 | +698 | +707 | +696 | +658 | 2.94×10¹⁵ |
| 300 | 3×10¹⁸ | −0.136 | +585 | +604 | +613 | +601 | +564 | 8.80×10¹⁵ |
| 300 | 10¹⁹ | −0.105 | +482 | +500 | +509 | +497 | +460 | 2.93×10¹⁶ |
| 300 | 3×10¹⁹ | −0.076 | +387 | +405 | +414 | +403 | +366 | 8.71×10¹⁶ |
| 300 | 10²⁰ | −0.044 | +284 | +301 | +311 | +300 | +264 | 2.82×10¹⁷ |
| 300 | 3×10²⁰ | −0.012 | +190 | +207 | +219 | +207 | +175 | 7.85×10¹⁷ |
| 300 | 10²¹ | +0.028 | +89 | +105 | +122 | +111 | +93 | 2.06×10¹⁸ |
| 600 | 10¹⁷ | −0.498 | +938 | +976 | +957 | +951 | +937 | 1.66×10¹⁴ |
| 600 | 3×10¹⁷ | −0.441 | +843 | +881 | +862 | +857 | +842 | 4.97×10¹⁴ |
| 600 | 10¹⁸ | −0.379 | +739 | +778 | +758 | +753 | +739 | 1.65×10¹⁵ |
| 600 | 3×10¹⁸ | −0.322 | +644 | +683 | +664 | +658 | +644 | 4.96×10¹⁵ |
| 600 | 10¹⁹ | −0.259 | +541 | +579 | +560 | +555 | +540 | 1.65×10¹⁶ |
| 600 | 3×10¹⁹ | −0.202 | +446 | +485 | +465 | +460 | +446 | 4.94×10¹⁶ |
| 600 | 10²⁰ | −0.139 | +342 | +382 | +361 | +356 | +343 | 1.62×10¹⁷ |
| 600 | 3×10²⁰ | −0.080 | +248 | +289 | +266 | +261 | +249 | 4.69×10¹⁷ |
| 600 | 10²¹ | −0.008 | +144 | +193 | +160 | +157 | +149 | 1.37×10¹⁸ |
| 900 | 10¹⁷ | −0.787 | +979 | +1044 | +980 | +984 | +972 | 1.13×10¹⁴ |
| 900 | 3×10¹⁷ | −0.702 | +885 | +949 | +885 | +889 | +877 | 3.38×10¹⁴ |
| 900 | 10¹⁸ | −0.608 | +781 | +845 | +782 | +786 | +773 | 1.13×10¹⁵ |
| 900 | 3×10¹⁸ | −0.523 | +686 | +751 | +687 | +691 | +679 | 3.38×10¹⁵ |
| 900 | 10¹⁹ | −0.430 | +583 | +647 | +583 | +587 | +575 | 1.13×10¹⁶ |
| 900 | 3×10¹⁹ | −0.344 | +488 | +553 | +489 | +492 | +480 | 3.37×10¹⁶ |
| 900 | 10²⁰ | −0.250 | +384 | +450 | +385 | +389 | +376 | 1.11×10¹⁷ |
| 900 | 3×10²⁰ | −0.162 | +290 | +357 | +289 | +294 | +282 | 3.24×10¹⁷ |
| 900 | 10²¹ | −0.060 | +188 | +260 | +183 | +190 | +178 | 9.83×10¹⁷ |

With four different tenths of the k-points left out of the fit, the mean S at 300 K and 10¹⁹ holes per cm³ is +497.5, +498.5, +497.8 and +498.6.

With electrons, which are too heavy for band transport, so that these are formal values, BoltzTraP2's sums give the following, with S in μV/K:

| T (K) | Net doping per cm³ | Fermi level into the band (eV) | S xx | S yy | S zz | Mean S | Mean S in the second model | σ/τ (S/(m s)) |
| --- | --- | --- | --- | --- | --- | --- | --- | --- |
| 300 | 10¹⁷ | −0.213 | −824 | −879 | −871 | −870 | −836 | 3.90×10¹⁴ |
| 300 | 3×10¹⁷ | −0.185 | −729 | −784 | −776 | −776 | −742 | 1.17×10¹⁵ |
| 300 | 10¹⁸ | −0.154 | −626 | −681 | −673 | −672 | −638 | 3.90×10¹⁵ |
| 300 | 3×10¹⁸ | −0.125 | −531 | −586 | −578 | −577 | −543 | 1.17×10¹⁶ |
| 300 | 10¹⁹ | −0.094 | −427 | −482 | −474 | −473 | −440 | 3.89×10¹⁶ |
| 300 | 3×10¹⁹ | −0.065 | −333 | −388 | −380 | −379 | −346 | 1.15×10¹⁷ |
| 300 | 10²⁰ | −0.032 | −229 | −285 | −277 | −277 | −244 | 3.72×10¹⁷ |
| 300 | 3×10²⁰ | 0.000 | −135 | −195 | −185 | −186 | −156 | 1.01×10¹⁸ |
| 300 | 10²¹ | +0.044 | −39 | −111 | −104 | −103 | −77 | 2.47×10¹⁸ |
| 600 | 10¹⁷ | −0.483 | −890 | −978 | −946 | −969 | −963 | 2.36×10¹⁴ |
| 600 | 3×10¹⁷ | −0.427 | −795 | −883 | −852 | −874 | −868 | 7.07×10¹⁴ |
| 600 | 10¹⁸ | −0.364 | −691 | −780 | −748 | −770 | −765 | 2.36×10¹⁵ |
| 600 | 3×10¹⁸ | −0.308 | −597 | −685 | −653 | −676 | −670 | 7.06×10¹⁵ |
| 600 | 10¹⁹ | −0.245 | −493 | −581 | −550 | −572 | −566 | 2.35×10¹⁶ |
| 600 | 3×10¹⁹ | −0.188 | −398 | −487 | −455 | −478 | −472 | 7.03×10¹⁶ |
| 600 | 10²⁰ | −0.125 | −294 | −384 | −352 | −375 | −371 | 2.31×10¹⁷ |
| 600 | 3×10²⁰ | −0.065 | −199 | −292 | −258 | −283 | −282 | 6.69×10¹⁷ |
| 600 | 10²¹ | +0.008 | −93 | −198 | −158 | −190 | −198 | 2.01×10¹⁸ |
| 900 | 10¹⁷ | −0.766 | −922 | −1010 | −974 | −1003 | −1011 | 1.96×10¹⁴ |
| 900 | 3×10¹⁷ | −0.681 | −827 | −915 | −879 | −908 | −916 | 5.89×10¹⁴ |
| 900 | 10¹⁸ | −0.587 | −724 | −811 | −775 | −805 | −813 | 1.96×10¹⁵ |
| 900 | 3×10¹⁸ | −0.502 | −629 | −716 | −681 | −710 | −718 | 5.88×10¹⁵ |
| 900 | 10¹⁹ | −0.409 | −525 | −613 | −577 | −606 | −614 | 1.96×10¹⁶ |
| 900 | 3×10¹⁹ | −0.323 | −430 | −518 | −482 | −512 | −520 | 5.87×10¹⁶ |
| 900 | 10²⁰ | −0.229 | −326 | −414 | −378 | −408 | −417 | 1.95×10¹⁷ |
| 900 | 3×10²⁰ | −0.140 | −231 | −320 | −283 | −314 | −324 | 5.74×10¹⁷ |
| 900 | 10²¹ | −0.036 | −124 | −217 | −178 | −211 | −225 | 1.82×10¹⁸ |

With four different tenths of the k-points left out of the fit, the mean S at 300 K and 10¹⁹ electrons per cm³ is −473.0, −473.4, −473.3 and −473.7.

### Limits

The error bar on a Seebeck coefficient from the bands alone is its largest change when a tenth of the k-points is left out of the fit. That covers the sampling alone, and not the functional or the model. Spin–orbit coupling is left out of S1, though heavy elements make up much of a band edge in the run that relaxed the cell, so that side's mass is uncertain. U − J is 7.5 eV on Eu f, as fixed by matching HSE06's gap in this compound. The moments were started opposed, as in the lowest of the calculated orders, and the cell ended with 0.0 μB. That state is kept at every temperature. Spin–orbit coupling is left out, though it's strong in the open f shell of Eu. So the moments are of spin alone, and wherever f states carry the current these values may be off by far more than their error bars. Any open shell's filling is the one in which the run settled, and wasn't compared with others. No power factor is given. Moments that heat has disordered would scatter the carriers and change their bands, which this calculation leaves out. The holes are so heavy that they may hop, and the Seebeck coefficient of a band then doesn't apply. The electrons are so heavy that they may hop, and the Seebeck coefficient of a band then doesn't apply. The bands are taken as rigid, and as they are at 0 K. Whether the crystal can be doped so far, or survives these temperatures, isn't decided here.
